# Raman spectrum: TlAgAs3AuO9, polymorph S32

The nominal charges in TlAgAs3AuO9 are Tl +1, Ag +1, As +5, Au +1 and O -2.

## The Raman tensors

A vibration scatters light if it changes the polarisability. The modes are from r²SCAN+rVV10. Third-order perturbation theory in r²SCAN, in our DFT code, gives how a shift of each atom changes the cell's polarisability. It bounds its own error by the change between its k-meshes and by a sum rule.

It returned these slopes of the polarisability in Å², for a shift of each atom along each axis, and 0.55 Å² as the bound on any one's error. They were then made to sum to zero over the atoms, and averaged over the symmetry.

| Atom | Shift | xx | yy | zz | yz | xz | xy |
| --- | --- | --- | --- | --- | --- | --- | --- |
| O1 | x | -5.0821 | -3.7220 | -2.9817 | 0.0000 | 0.8826 | 0.0000 |
| O1 | y | 0.0000 | 0.0000 | 0.0000 | 0.3932 | 0.0000 | 0.0953 |
| O1 | z | 5.8156 | 4.4170 | 8.2765 | 0.0000 | -0.5777 | 0.0000 |
| O2 | x | 1.2786 | 2.9361 | 0.7389 | 0.4899 | 1.0388 | -0.2310 |
| O2 | y | -3.6356 | -1.8461 | 0.1513 | 0.7281 | 0.5640 | 0.3572 |
| O2 | z | 1.7299 | 1.1595 | -3.2044 | -1.0243 | -1.0222 | 1.4736 |
| O3 | x | 1.6157 | 0.7509 | 1.9595 | 0.9371 | 1.3302 | 1.1510 |
| O3 | y | 3.4892 | 5.3327 | 5.3071 | 2.7909 | 1.3270 | 0.5769 |
| O3 | z | 4.7061 | 6.5169 | 7.8411 | 3.6781 | 2.4414 | 0.5083 |
| O4 | x | 3.8357 | 5.4836 | 2.6461 | 0.0000 | 0.4124 | 0.0000 |
| O4 | y | 0.0000 | 0.0000 | 0.0000 | -0.0004 | 0.0000 | -0.0311 |
| O4 | z | -6.6392 | -4.1807 | -5.0240 | 0.0000 | -0.0940 | 0.0000 |
| O5 | x | -1.2786 | -2.9361 | -0.7389 | 0.4899 | -1.0388 | -0.2310 |
| O5 | y | -3.6356 | -1.8461 | 0.1513 | -0.7281 | 0.5640 | -0.3572 |
| O5 | z | -1.7299 | -1.1595 | 3.2044 | -1.0243 | 1.0222 | 1.4736 |
| O6 | x | -2.0253 | -2.0932 | -0.8538 | -0.3931 | 0.1402 | 0.3367 |
| O6 | y | 2.3261 | 3.6742 | 7.4206 | -1.7677 | -0.0881 | 1.4728 |
| O6 | z | -4.4817 | -4.6168 | -10.7821 | 2.5344 | 1.4072 | -2.5620 |
| O7 | x | -3.8357 | -5.4836 | -2.6461 | 0.0000 | -0.4124 | 0.0000 |
| O7 | y | 0.0000 | 0.0000 | 0.0000 | 0.0004 | 0.0000 | 0.0311 |
| O7 | z | 6.6392 | 4.1807 | 5.0240 | 0.0000 | 0.0940 | 0.0000 |
| O8 | x | 2.0253 | 2.0932 | 0.8538 | 0.3931 | -0.1402 | -0.3367 |
| O8 | y | -2.3261 | -3.6742 | -7.4206 | 1.7677 | 0.0881 | -1.4728 |
| O8 | z | 4.4817 | 4.6168 | 10.7821 | -2.5344 | -1.4072 | 2.5620 |
| O9 | x | 1.2786 | 2.9361 | 0.7389 | -0.4899 | 1.0388 | 0.2310 |
| O9 | y | 3.6356 | 1.8461 | -0.1513 | 0.7281 | -0.5640 | 0.3572 |
| O9 | z | 1.7299 | 1.1595 | -3.2044 | 1.0243 | -1.0222 | -1.4736 |
| O10 | x | 5.0821 | 3.7220 | 2.9817 | 0.0000 | -0.8826 | 0.0000 |
| O10 | y | 0.0000 | 0.0000 | 0.0000 | -0.3932 | 0.0000 | -0.0953 |
| O10 | z | -5.8156 | -4.4170 | -8.2765 | 0.0000 | 0.5777 | 0.0000 |
| O11 | x | -1.6157 | -0.7509 | -1.9595 | -0.9371 | -1.3302 | -1.1510 |
| O11 | y | -3.4892 | -5.3327 | -5.3071 | -2.7909 | -1.3270 | -0.5769 |
| O11 | z | -4.7061 | -6.5169 | -7.8411 | -3.6781 | -2.4414 | -0.5083 |
| O12 | x | -1.2786 | -2.9361 | -0.7389 | -0.4899 | -1.0388 | 0.2310 |
| O12 | y | 3.6356 | 1.8461 | -0.1513 | -0.7281 | -0.5640 | -0.3572 |
| O12 | z | -1.7299 | -1.1595 | 3.2044 | 1.0243 | 1.0222 | -1.4736 |
| O13 | x | -4.1118 | -3.3524 | -3.3161 | 0.0000 | 2.8328 | 0.0000 |
| O13 | y | 0.0000 | 0.0000 | 0.0000 | 1.7345 | 0.0000 | -0.1769 |
| O13 | z | 1.8300 | 1.8253 | 6.8618 | 0.0000 | -1.0807 | 0.0000 |
| O14 | x | 1.6157 | 0.7509 | 1.9595 | -0.9371 | 1.3302 | -1.1510 |
| O14 | y | -3.4892 | -5.3327 | -5.3071 | 2.7909 | -1.3270 | 0.5769 |
| O14 | z | 4.7061 | 6.5169 | 7.8411 | -3.6781 | 2.4414 | -0.5083 |
| O15 | x | 2.0253 | 2.0932 | 0.8538 | -0.3931 | -0.1402 | 0.3367 |
| O15 | y | 2.3261 | 3.6742 | 7.4206 | 1.7677 | -0.0881 | -1.4728 |
| O15 | z | 4.4817 | 4.6168 | 10.7821 | 2.5344 | -1.4072 | -2.5620 |
| O16 | x | 4.1118 | 3.3524 | 3.3161 | 0.0000 | -2.8328 | 0.0000 |
| O16 | y | 0.0000 | 0.0000 | 0.0000 | -1.7345 | 0.0000 | 0.1769 |
| O16 | z | -1.8300 | -1.8253 | -6.8618 | 0.0000 | 1.0807 | 0.0000 |
| O17 | x | -2.0253 | -2.0932 | -0.8538 | 0.3931 | 0.1402 | -0.3367 |
| O17 | y | -2.3261 | -3.6742 | -7.4206 | -1.7677 | 0.0881 | 1.4728 |
| O17 | z | -4.4817 | -4.6168 | -10.7821 | -2.5344 | 1.4072 | 2.5620 |
| O18 | x | -1.6157 | -0.7509 | -1.9595 | 0.9371 | -1.3302 | 1.1510 |
| O18 | y | 3.4892 | 5.3327 | 5.3071 | -2.7909 | 1.3270 | -0.5769 |
| O18 | z | -4.7061 | -6.5169 | -7.8411 | 3.6781 | -2.4414 | 0.5083 |
| As1 | x | -1.8108 | -1.2803 | 0.9808 | -8.3160 | -3.1991 | 0.1492 |
| As1 | y | -6.0820 | 1.1029 | 1.3585 | 0.6454 | 4.9642 | 2.5926 |
| As1 | z | 0.4711 | -0.0027 | -0.3329 | 0.8241 | -0.1519 | -0.1356 |
| As2 | x | -1.8108 | -1.2803 | 0.9808 | 8.3160 | -3.1991 | -0.1492 |
| As2 | y | 6.0820 | -1.1029 | -1.3585 | 0.6454 | -4.9642 | 2.5926 |
| As2 | z | 0.4711 | -0.0027 | -0.3329 | -0.8241 | -0.1519 | 0.1356 |
| As3 | x | 1.8108 | 1.2803 | -0.9808 | -8.3160 | 3.1991 | 0.1492 |
| As3 | y | -6.0820 | 1.1029 | 1.3585 | -0.6454 | 4.9642 | -2.5926 |
| As3 | z | -0.4711 | 0.0027 | 0.3329 | 0.8241 | 0.1519 | -0.1356 |
| As4 | x | 1.8108 | 1.2803 | -0.9808 | 8.3160 | 3.1991 | -0.1492 |
| As4 | y | 6.0820 | -1.1029 | -1.3585 | -0.6454 | -4.9642 | -2.5926 |
| As4 | z | -0.4711 | 0.0027 | 0.3329 | -0.8241 | 0.1519 | 0.1356 |
| As5 | x | 0.0000 | 0.0000 | 0.0000 | -5.9474 | 0.0000 | 4.0451 |
| As5 | y | 1.5341 | 3.0269 | -5.3870 | 0.0000 | 3.9842 | 0.0000 |
| As5 | z | 0.0000 | 0.0000 | 0.0000 | -0.5575 | 0.0000 | 1.5154 |
| As6 | x | 0.0000 | 0.0000 | 0.0000 | 5.9474 | 0.0000 | -4.0451 |
| As6 | y | -1.5341 | -3.0269 | 5.3870 | 0.0000 | -3.9842 | 0.0000 |
| As6 | z | 0.0000 | 0.0000 | 0.0000 | 0.5575 | 0.0000 | -1.5154 |
| Ag1 | x | 8.7413 | -4.2255 | 0.0355 | 0.0000 | -0.1296 | 0.0000 |
| Ag1 | y | 0.0000 | 0.0000 | 0.0000 | 0.8868 | 0.0000 | -6.4602 |
| Ag1 | z | 0.5746 | -0.1531 | -1.2866 | 0.0000 | 0.4177 | 0.0000 |
| Ag2 | x | -8.7413 | 4.2255 | -0.0355 | 0.0000 | 0.1296 | 0.0000 |
| Ag2 | y | 0.0000 | 0.0000 | 0.0000 | -0.8868 | 0.0000 | 6.4602 |
| Ag2 | z | -0.5746 | 0.1531 | 1.2866 | 0.0000 | -0.4177 | 0.0000 |
| Au1 | x | 0.0000 | 0.0000 | 0.0000 | 0.1724 | 0.0000 | 1.4054 |
| Au1 | y | 2.2162 | -3.6416 | -2.4770 | 0.0000 | 0.8089 | 0.0000 |
| Au1 | z | 0.0000 | 0.0000 | 0.0000 | 1.9930 | 0.0000 | 1.3559 |
| Au2 | x | 0.0000 | 0.0000 | 0.0000 | -0.1724 | 0.0000 | -1.4054 |
| Au2 | y | -2.2162 | 3.6416 | 2.4770 | 0.0000 | -0.8089 | 0.0000 |
| Au2 | z | 0.0000 | 0.0000 | 0.0000 | -1.9930 | 0.0000 | -1.3559 |
| Tl1 | x | 5.8012 | -13.7142 | 2.7034 | 0.0000 | -0.1115 | 0.0000 |
| Tl1 | y | 0.0000 | 0.0000 | 0.0000 | -0.8258 | 0.0000 | -14.8393 |
| Tl1 | z | -1.0388 | 0.0011 | -2.7260 | 0.0000 | 0.1060 | 0.0000 |
| Tl2 | x | -5.8012 | 13.7142 | -2.7034 | 0.0000 | 0.1115 | 0.0000 |
| Tl2 | y | 0.0000 | 0.0000 | 0.0000 | 0.8258 | 0.0000 | 14.8393 |
| Tl2 | z | 1.0388 | -0.0011 | 2.7260 | 0.0000 | -0.1060 | 0.0000 |

Summing over the atoms with a mode's eigenvector, over the roots of the masses, gives its Raman tensor, in Å²/√amu. A degenerate mode has one for each partner.

| cm⁻¹ | Symmetry | xx | yy | zz | yz | xz | xy |
| --- | --- | --- | --- | --- | --- | --- | --- |
| 43.5 | Ag | 0.064 | -0.830 | 0.185 | 0.000 | 0.030 | 0.000 |
| 47.7 | Bg | 0.000 | 0.000 | 0.000 | 0.037 | 0.000 | -1.611 |
| 54.7 | Bg | 0.000 | 0.000 | 0.000 | 0.101 | 0.000 | 0.412 |
| 62.7 | Ag | 0.270 | 0.409 | 0.273 | 0.000 | -0.056 | 0.000 |
| 79.8 | Ag | -0.576 | 0.771 | -0.318 | 0.000 | 0.047 | 0.000 |
| 82.3 | Bg | 0.000 | 0.000 | 0.000 | -0.168 | 0.000 | -0.438 |
| 97.8 | Bg | 0.000 | 0.000 | 0.000 | 0.212 | 0.000 | 0.042 |
| 100.5 | Ag | -0.449 | 0.189 | -0.666 | 0.000 | 0.033 | 0.000 |
| 107.3 | Ag | -1.077 | 0.942 | 0.382 | 0.000 | -0.062 | 0.000 |
| 161.7 | Bg | 0.000 | 0.000 | 0.000 | -0.015 | 0.000 | -0.016 |
| 200.7 | Bg | 0.000 | 0.000 | 0.000 | 0.030 | 0.000 | 0.213 |
| 218.6 | Bg | 0.000 | 0.000 | 0.000 | -0.136 | 0.000 | -0.434 |
| 235.6 | Ag | 0.685 | 0.032 | 1.531 | 0.000 | -0.373 | 0.000 |
| 239.2 | Bg | 0.000 | 0.000 | 0.000 | 0.135 | 0.000 | 0.356 |
| 242.5 | Ag | 0.416 | 0.421 | 0.335 | 0.000 | 0.352 | 0.000 |
| 267.9 | Ag | -0.371 | -0.006 | 0.442 | 0.000 | 0.191 | 0.000 |
| 272.7 | Bg | 0.000 | 0.000 | 0.000 | 0.323 | 0.000 | 0.093 |
| 279.7 | Ag | -0.104 | -0.255 | 0.376 | 0.000 | 0.497 | 0.000 |
| 303.4 | Ag | -0.416 | 0.061 | -0.156 | 0.000 | 0.380 | 0.000 |
| 314.9 | Bg | 0.000 | 0.000 | 0.000 | 0.289 | 0.000 | -0.256 |
| 342.0 | Ag | -1.761 | -1.813 | -0.474 | 0.000 | -0.189 | 0.000 |
| 353.6 | Ag | -1.553 | -1.998 | -1.425 | 0.000 | 0.162 | 0.000 |
| 367.9 | Bg | 0.000 | 0.000 | 0.000 | -0.408 | 0.000 | 0.480 |
| 389.9 | Ag | -0.800 | -0.464 | -0.783 | 0.000 | -0.109 | 0.000 |
| 399.3 | Ag | -0.896 | 0.179 | -0.527 | 0.000 | 1.245 | 0.000 |
| 400.5 | Bg | 0.000 | 0.000 | 0.000 | -1.516 | 0.000 | -0.170 |
| 488.8 | Bg | 0.000 | 0.000 | 0.000 | 0.156 | 0.000 | 0.184 |
| 494.1 | Ag | -0.819 | -0.980 | -1.117 | 0.000 | -0.188 | 0.000 |
| 511.1 | Ag | 1.187 | 0.358 | 1.687 | 0.000 | -0.743 | 0.000 |
| 511.8 | Bg | 0.000 | 0.000 | 0.000 | -0.960 | 0.000 | 0.435 |
| 558.4 | Bg | 0.000 | 0.000 | 0.000 | 0.984 | 0.000 | -0.600 |
| 570.4 | Ag | -0.560 | -0.109 | -3.108 | 0.000 | 0.229 | 0.000 |
| 579.2 | Bg | 0.000 | 0.000 | 0.000 | 0.333 | 0.000 | -0.634 |
| 593.1 | Ag | -0.577 | -1.622 | -3.973 | 0.000 | -0.279 | 0.000 |
| 624.6 | Bg | 0.000 | 0.000 | 0.000 | -0.478 | 0.000 | 0.211 |
| 630.7 | Ag | 0.228 | 1.219 | 2.559 | 0.000 | -0.242 | 0.000 |
| 647.2 | Bg | 0.000 | 0.000 | 0.000 | 0.546 | 0.000 | -0.691 |
| 687.8 | Ag | 1.199 | 0.703 | -1.113 | 0.000 | 0.445 | 0.000 |
| 705.9 | Bg | 0.000 | 0.000 | 0.000 | -0.608 | 0.000 | -0.254 |
| 723.2 | Ag | -1.650 | -1.422 | -2.080 | 0.000 | 0.954 | 0.000 |
| 736.6 | Bg | 0.000 | 0.000 | 0.000 | 1.590 | 0.000 | 0.940 |
| 737.7 | Ag | 2.714 | 3.442 | 4.682 | 0.000 | 1.464 | 0.000 |
| 744.2 | Ag | 2.466 | 3.308 | 3.741 | 0.000 | 0.281 | 0.000 |
| 747.4 | Bg | 0.000 | 0.000 | 0.000 | -2.317 | 0.000 | 1.002 |
| 755.2 | Ag | -3.520 | -2.232 | -2.626 | 0.000 | 0.813 | 0.000 |

## The lines of a powder

A powder sees only a tensor's mean a and its anisotropy γ, summed in squares over any partners. The activity, here for each primitive cell, is 45a² + 7γ², and the depolarisation ratio is 3γ²/(45a² + 4γ²), which is 0.75 unless the mode keeps the whole symmetry. For the strongest line, at 48 cm⁻¹ (Bg), a² = 0.0000 and γ² = 7.7917 Å⁴/amu, so 45a² + 7γ² = 54.54. A line's area is the activity times (ν₀ − ν)⁴ (n + 1)/ν, where ν₀ is the laser's 18,797 cm⁻¹ and n is the mode's occupation, here 3.890 at 300 K. As the share of the light that is sent straight back, this line's is 1042 × 10⁻⁹ per cm and steradian.

| cm⁻¹ | Symmetry | a² | γ² | Activity (Å⁴/amu) | Depolarisation | Area (strongest = 100) | Kinetic energy and motion |
| --- | --- | --- | --- | --- | --- | --- | --- |
| 43.5 | Ag | 0.0376 | 0.926 | 8.17 | 0.51 | 17.9 | Tl 78% |
| 47.7 | Bg | 0 | 7.79 | 54.5 | 0.75 | 100.0 | Tl 49%, Ag 41% |
| 54.7 | Bg | 0 | 0.540 | 3.78 | 0.75 | 5.3 | Tl 47%, Ag 37% |
| 62.7 | Ag | 0.101 | 0.0283 | 4.74 | 0.02 | 5.2 | Tl 75% |
| 79.8 | Ag | 0.0017 | 1.54 | 10.8 | 0.74 | 7.6 | Au 46%, Tl 42% |
| 82.3 | Bg | 0 | 0.661 | 4.63 | 0.75 | 3.1 | Au 68% |
| 97.8 | Bg | 0 | 0.139 | 0.976 | 0.75 | 0.5 | Au 76%, Ag 15% |
| 100.5 | Ag | 0.0953 | 0.595 | 8.45 | 0.27 | 3.9 | Ag 57%, As 20% |
| 107.3 | Ag | 0.0068 | 3.27 | 23.2 | 0.73 | 9.5 | Ag 67%, Au 24% |
| 161.7 | Bg | 0 | 0.0014 | 0.0097 | 0.75 | 0.0 | As 88% |
| 200.7 | Bg | 0 | 0.138 | 0.968 | 0.75 | 0.1 | As 95% |
| 218.6 | Bg | 0 | 0.620 | 4.34 | 0.75 | 0.5 | O 42%, As 40%, Au 18% |
| 235.6 | Ag | 0.561 | 2.11 | 40.1 | 0.19 | 4.3 | O 47%, As 38%, Ag 16% |
| 239.2 | Bg | 0 | 0.435 | 3.05 | 0.75 | 0.3 | O 55%, As 44% |
| 242.5 | Ag | 0.153 | 0.380 | 9.53 | 0.14 | 1.0 | O 62%, As 37% |
| 267.9 | Ag | 0.0005 | 0.607 | 4.27 | 0.74 | 0.4 | O 52%, As 33%, Ag 16% |
| 272.7 | Bg | 0 | 0.339 | 2.37 | 0.75 | 0.2 | O 73%, As 24% |
| 279.7 | Ag | 0 | 1.07 | 7.48 | 0.75 | 0.6 | O 96% |
| 303.4 | Ag | 0.0290 | 0.604 | 5.54 | 0.49 | 0.4 | O 95% |
| 314.9 | Bg | 0 | 0.447 | 3.13 | 0.75 | 0.2 | O 85% |
| 342.0 | Ag | 1.82 | 1.83 | 94.8 | 0.06 | 5.8 | O 81%, As 19% |
| 353.6 | Ag | 2.75 | 0.350 | 126 | 0.01 | 7.3 | O 71%, As 29% |
| 367.9 | Bg | 0 | 1.19 | 8.34 | 0.75 | 0.5 | O 57%, As 43% |
| 389.9 | Ag | 0.465 | 0.143 | 21.9 | 0.02 | 1.1 | O 62%, As 36% |
| 399.3 | Ag | 0.172 | 5.54 | 46.5 | 0.56 | 2.3 | As 90% |
| 400.5 | Bg | 0 | 6.98 | 48.9 | 0.75 | 2.4 | As 82%, O 17% |
| 488.8 | Bg | 0 | 0.174 | 1.22 | 0.75 | 0.0 | O 97%; stretches As–O |
| 494.1 | Ag | 0.944 | 0.172 | 43.7 | 0.01 | 1.6 | O 74%, As 24% |
| 511.1 | Ag | 1.16 | 3.01 | 73.3 | 0.14 | 2.5 | O 89%; stretches As–O |
| 511.8 | Bg | 0 | 3.33 | 23.3 | 0.75 | 0.8 | O 98%; stretches As–O |
| 558.4 | Bg | 0 | 3.98 | 27.9 | 0.75 | 0.9 | O 90%; stretches As–O |
| 570.4 | Ag | 1.58 | 8.00 | 127 | 0.23 | 3.8 | O 87%; stretches As–O |
| 579.2 | Bg | 0 | 1.54 | 10.8 | 0.75 | 0.3 | O 83%, As 17%; stretches As–O |
| 593.1 | Ag | 4.23 | 9.31 | 256 | 0.12 | 7.3 | O 83%, As 17%; stretches As–O |
| 624.6 | Bg | 0 | 0.819 | 5.73 | 0.75 | 0.2 | O 97%; stretches As–O |
| 630.7 | Ag | 1.78 | 4.28 | 110 | 0.13 | 2.9 | O 91%; stretches As–O |
| 647.2 | Bg | 0 | 2.33 | 16.3 | 0.75 | 0.4 | O 93%; stretches As–O |
| 687.8 | Ag | 0.0693 | 5.04 | 38.4 | 0.65 | 0.9 | O 90%; stretches As–O |
| 705.9 | Bg | 0 | 1.30 | 9.12 | 0.75 | 0.2 | O 87%; stretches As–O |
| 723.2 | Ag | 2.95 | 3.07 | 154 | 0.06 | 3.4 | O 99%; stretches As–O |
| 736.6 | Bg | 0 | 10.2 | 71.6 | 0.75 | 1.5 | O 99%; stretches As–O |
| 737.7 | Ag | 13.1 | 9.40 | 653 | 0.05 | 14.0 | O 99%; stretches As–O |
| 744.2 | Ag | 10.1 | 1.50 | 463 | 0.01 | 9.8 | O 99%; stretches As–O |
| 747.4 | Bg | 0 | 19.1 | 134 | 0.75 | 2.8 | O 98%; stretches As–O |
| 755.2 | Ag | 7.80 | 3.29 | 374 | 0.03 | 7.8 | O 99%; stretches As–O |

The Raman tensors are static ones, which hold for a laser well below the crystal's electronic transitions. On its k-mesh, r²SCAN+rVV10 gives a gap of 1.68 eV and a smallest direct gap of 2.45 eV. The r²SCAN run for the field gives a gap of 1.69 eV on its own mesh. HSE06 gives 2.52 eV, on the mesh of its run in a field. The laser's 2.33 eV lies within the range of these gaps, so the light may be absorbed, and the scattering may be resonant or nearly so.

These gaps are only a guide to where absorption starts, since semilocal functionals tend to make gaps too small, a k-mesh can miss the band edges, and excitons are left out. The modes' frequencies and symmetries don't depend on the laser, but the strengths are those of scattering far from resonance, and a spectrum measured with this laser may have different ones.

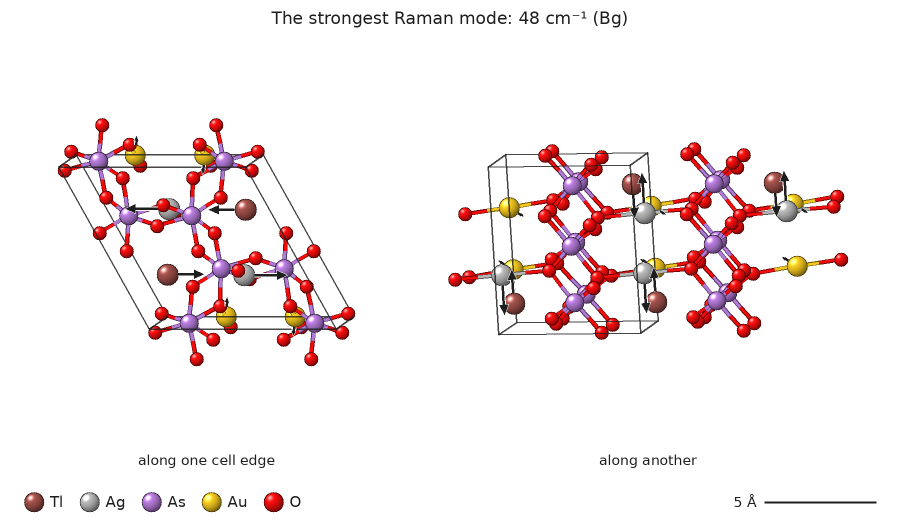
The strongest Raman mode of polymorph S32 of TlAgAs3AuO9, at 48 cm⁻¹ (Bg). Its kinetic energy and motion: Tl 49%, Ag 41%. The arrows give the atoms' displacements, much enlarged and seen along two edges of the cell. Those under 15% of the largest are left out.

With each line a Lorentzian of 6 cm⁻¹, an assumed width, the spectrum's peaks are as follows, in % of the tallest.

| cm⁻¹ | Height |
| --- | --- |
| 48 | 100.0 |
| 62 | 10.1 |
| 80 | 10.2 |
| 101 | 6.0 |
| 107 | 9.9 |
| 201 | 0.3 |
| 219 | 0.7 |
| 236 | 4.4 |
| 268 | 0.5 |
| 272 | 0.5 |
| 280 | 0.7 |
| 304 | 0.5 |
| 315 | 0.4 |
| 342 | 5.9 |
| 354 | 7.2 |
| 368 | 0.9 |
| 390 | 1.5 |
| 400 | 4.3 |
| 494 | 1.6 |
| 511 | 3.2 |
| 558 | 1.1 |
| 570 | 3.8 |
| 593 | 6.9 |
| 631 | 2.8 |
| 647 | 0.6 |
| 688 | 1.0 |
| 706 | 0.6 |
| 723 | 4.1 |
| 738 | 16.6 |
| 744 | 13.5 |
| 755 | 8.7 |

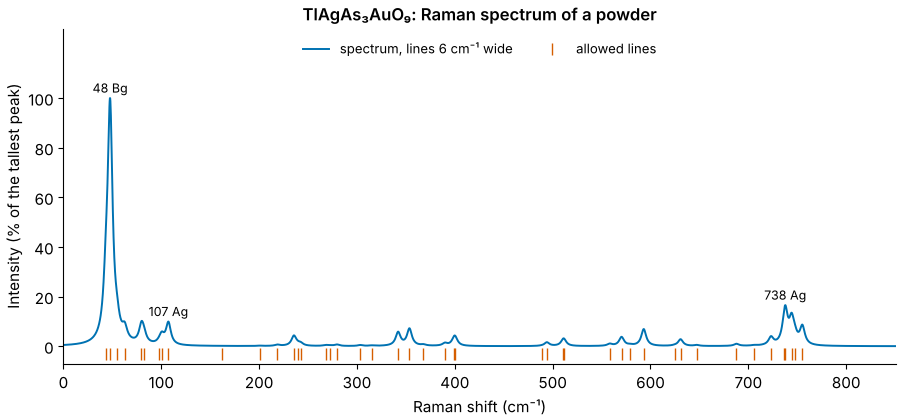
The Stokes Raman spectrum of a powder of polymorph S32 of TlAgAs3AuO9, for a laser at 532 nm and 300 K, with resonance left out, with an assumed width of 6 cm⁻¹. The ticks mark every real line that symmetry allows.

## Error bars

The program's bound of 0.55 Å² is 4% of the largest slope, 14.8 Å². An area goes as a slope's square, so the strongest lines' areas are within about 8%, and weak lines' less well.

The error bars are numerical, and rounded up. They leave out the functional's own error, which is usually the larger, and all effects of temperature.

```
Our DFT code, r²SCAN, the Raman tensors by third-order perturbation theory: 30 atoms (C2/m at rest), 4×3×3 k-points, 500 eV, 7.5 min on one NVIDIA GB200 GPU
```

## Limits

The polarisability is the static one. Widths are assumed, and overtones and longitudinal lines are left out.
